# Piezoelectricity, polarisation and second harmonics: BaSr2Br3Cl3, polymorph F1

The nominal charges in BaSr2Br3Cl3 are Ba +2, Sr +2, Br -1 and Cl -1.

Polymorph F1 of BaSr2Br3Cl3 has several orderings, and each that is calculated stands for those nearest to it. At 300 K, ordering F1-22 (P1) stands for 92% of the polymorph. Orderings that stand for the other 8% weren't taken further.

## Strained cells

The point group 1 has no inversion centre, so a strain can polarise the crystal. The relaxed cell was strained in each of the six ways, in both senses, with the atoms held at their fractional places. Each cell gave its polarisation as a Berry phase, its stress and its forces, in r²SCAN+rVV10 in our DFT code, on a mesh of 3×3×3 k-points. Shears are engineering strains, and a positive stress is a tension. The phases are along the cell's three vectors, in cycles, and only their changes mean anything. For each cell our DFT code printed the axis, the mesh, and the electronic, ionic and total phases, and returned the stress in GPa, as xx, yy, zz, yz, xz and xy, and the forces in eV/Å:

```
strain xx +1%
b1 3×3×3 -0.07959260 144.08031090 144.00071830
b2 3×3×3 -0.03684387 144.04519651 144.00835264
b3 3×3×3 -0.03829145 144.03791227 143.99962082
stress 0.6424 0.2466 0.2248 0.0127 0.0146 -0.0070
Cl1 0.01424 0.00395 -0.01421
Cl2 -0.01009 -0.01019 0.00105
Cl3 0.00858 0.00914 -0.00305
Cl4 -0.01799 -0.00123 0.01723
Cl5 0.00488 -0.00155 -0.00695
Cl6 -0.01187 -0.00612 0.00968
Cl7 0.01285 0.00848 -0.00183
Cl8 -0.00369 -0.00060 0.00804
Cl9 0.01108 0.00327 -0.01278
Cl10 -0.00742 -0.00678 0.00106
Cl11 0.00871 0.00841 -0.00593
Cl12 -0.00883 0.00051 0.00942
Br1 -0.00763 0.00218 -0.00085
Br2 -0.00990 -0.00760 -0.00944
Br3 0.00823 0.00314 0.00394
Br4 0.00480 0.00167 0.00417
Br5 0.00339 -0.00893 -0.00239
Br6 0.00592 -0.00597 -0.00115
Br7 -0.00405 0.00788 0.00209
Br8 0.00328 0.00987 0.00405
Br9 -0.00377 -0.00837 -0.00315
Br10 -0.00635 -0.00704 -0.00411
Br11 -0.00019 0.00775 0.00482
Br12 0.00795 0.00020 0.00395
Sr1 -0.01509 0.00997 0.00363
Sr2 0.01031 -0.00693 -0.00125
Sr3 -0.01112 0.00721 0.00462
Sr4 0.01606 0.00855 0.00078
Sr5 0.01227 -0.00931 -0.00264
Sr6 -0.01380 0.00307 0.00187
Sr7 -0.01349 -0.00613 -0.00541
Sr8 0.01312 0.00742 0.00194
Ba1 0.01951 -0.00479 -0.00332
Ba2 -0.01414 -0.00905 -0.00005
Ba3 0.01240 0.01157 -0.00546
Ba4 -0.01814 -0.01365 0.00163

strain xx -1%
b1 3×3×3 -0.07968676 144.08031090 144.00062414
b2 3×3×3 -0.03700880 144.04519651 144.00818771
b3 3×3×3 -0.03836190 144.03791227 143.99955037
stress -0.7129 -0.2672 -0.2430 -0.0131 -0.0203 0.0108
Cl1 -0.01758 -0.00287 0.01732
Cl2 0.01295 0.01279 -0.00325
Cl3 -0.01177 -0.01128 0.00481
Cl4 0.02089 0.00166 -0.02071
Cl5 -0.00789 -0.00060 0.01003
Cl6 0.01361 0.00633 -0.01151
Cl7 -0.01640 -0.00916 0.00336
Cl8 0.00789 0.00174 -0.01104
Cl9 -0.01259 -0.00358 0.01455
Cl10 0.00881 0.00574 -0.00235
Cl11 -0.01000 -0.01034 0.00836
Cl12 0.01216 0.00204 -0.01310
Br1 0.00586 -0.00043 0.00160
Br2 0.01225 0.00826 0.01018
Br3 -0.01087 -0.00163 -0.00667
Br4 -0.00262 -0.00299 -0.00306
Br5 -0.00488 0.01084 -0.00086
Br6 -0.00422 0.00625 0.00332
Br7 0.00273 -0.00930 -0.00165
Br8 -0.00225 -0.00924 -0.00181
Br9 0.00202 0.00673 0.00192
Br10 0.00803 0.00418 0.00733
Br11 -0.00159 -0.00702 -0.00667
Br12 -0.00554 -0.00006 -0.00146
Sr1 0.01605 -0.00380 -0.00958
Sr2 -0.01249 0.00865 0.00500
Sr3 0.01163 -0.00799 -0.00936
Sr4 -0.01514 -0.00711 0.00083
Sr5 -0.01319 0.01078 0.00622
Sr6 0.01476 -0.00459 -0.00531
Sr7 0.01303 0.00835 0.00126
Sr8 -0.01150 -0.00795 -0.00064
Ba1 -0.01778 0.00274 0.00819
Ba2 0.01365 0.00703 -0.00033
Ba3 -0.01281 -0.01226 0.00959
Ba4 0.01476 0.00809 -0.00451

strain yy +1%
b1 3×3×3 -0.07979624 144.08031090 144.00051466
b2 3×3×3 -0.03704002 144.04519651 144.00815649
b3 3×3×3 -0.03851600 144.03791227 143.99939627
stress 0.2448 0.6791 0.2595 -0.0196 0.0104 -0.0219
Cl1 0.00014 -0.00090 0.01211
Cl2 0.01653 0.01203 0.00895
Cl3 -0.01850 -0.01158 -0.01117
Cl4 0.00076 0.00047 -0.02145
Cl5 -0.00134 0.00038 0.01590
Cl6 0.01159 -0.00339 0.00262
Cl7 -0.01721 -0.00335 -0.00943
Cl8 0.00058 0.00164 -0.01934
Cl9 0.00063 -0.00465 0.01039
Cl10 0.00977 0.00185 0.00725
Cl11 -0.01776 -0.01186 -0.01262
Cl12 0.00104 -0.00090 -0.01877
Br1 -0.00188 -0.00675 0.00534
Br2 -0.00044 -0.00363 0.00120
Br3 0.00080 0.01216 -0.00769
Br4 0.00379 0.00286 -0.00242
Br5 0.00336 0.00634 -0.00429
Br6 -0.01139 0.00106 0.00870
Br7 0.00973 0.00059 -0.00323
Br8 0.00211 0.00643 0.00429
Br9 0.00089 -0.00375 0.00135
Br10 -0.00458 -0.01179 0.01341
Br11 0.00609 0.00033 -0.00235
Br12 -0.00118 -0.00042 0.00259
Sr1 -0.00835 0.01284 -0.01641
Sr2 0.01142 0.00166 0.01169
Sr3 -0.00901 0.00308 -0.01101
Sr4 -0.00480 0.01494 -0.01110
Sr5 0.00793 -0.00811 0.01871
Sr6 -0.01178 0.00087 -0.01018
Sr7 0.01096 -0.01109 0.01558
Sr8 -0.00690 0.00632 -0.01250
Ba1 0.00595 -0.00308 0.01950
Ba2 0.01084 0.00127 0.01130
Ba3 -0.01009 0.00206 -0.00669
Ba4 0.01030 -0.00390 0.00976

strain yy -1%
b1 3×3×3 -0.07947242 144.08031090 144.00083848
b2 3×3×3 -0.03680561 144.04519651 144.00839090
b3 3×3×3 -0.03812714 144.03791227 143.99978513
stress -0.2691 -0.7447 -0.2813 0.0219 -0.0143 0.0271
Cl1 -0.00141 0.00352 -0.01410
Cl2 -0.01835 -0.01364 -0.01140
Cl3 0.02003 0.01361 0.01312
Cl4 -0.00044 -0.00152 0.02374
Cl5 0.00019 -0.00143 -0.01704
Cl6 -0.01400 0.00123 -0.00372
Cl7 0.01859 0.00596 0.01141
Cl8 0.00183 -0.00198 0.02089
Cl9 -0.00027 0.00622 -0.01312
Cl10 -0.01252 -0.00604 -0.00879
Cl11 0.02162 0.01417 0.01495
Cl12 0.00018 0.00219 0.02007
Br1 0.00274 0.01006 -0.00464
Br2 -0.00056 0.00245 -0.00059
Br3 -0.00041 -0.01017 0.00550
Br4 -0.00457 -0.00537 0.00355
Br5 -0.00167 -0.00480 0.00166
Br6 0.01190 -0.00266 -0.00658
Br7 -0.00966 -0.00037 0.00347
Br8 -0.00426 -0.00659 -0.00254
Br9 0.00009 0.00272 -0.00241
Br10 0.00385 0.00819 -0.01119
Br11 -0.00580 0.00253 0.00034
Br12 0.00142 -0.00031 -0.00030
Sr1 0.00783 -0.00762 0.01426
Sr2 -0.01329 0.00038 -0.01069
Sr3 0.00888 -0.00428 0.00937
Sr4 0.00861 -0.01103 0.01386
Sr5 -0.00791 0.01018 -0.01868
Sr6 0.01212 -0.00328 0.00949
Sr7 -0.01451 0.01095 -0.02185
Sr8 0.01129 -0.00439 0.01546
Ba1 -0.00306 0.00211 -0.01816
Ba2 -0.01376 -0.00623 -0.01318
Ba3 0.01201 0.00060 0.01133
Ba4 -0.01673 -0.00537 -0.01349

strain zz +1%
b1 3×3×3 -0.07947373 144.08031090 144.00083717
b2 3×3×3 -0.03674119 144.04519651 144.00845532
b3 3×3×3 -0.03811002 144.03791227 143.99980225
stress 0.2232 0.2599 0.6621 0.0270 -0.0120 0.0219
Cl1 -0.00831 -0.00050 -0.00410
Cl2 -0.00691 -0.00790 -0.00890
Cl3 0.00777 0.00925 0.01285
Cl4 0.01166 0.00281 0.00939
Cl5 -0.00039 -0.00185 -0.00797
Cl6 -0.01057 -0.00179 -0.01351
Cl7 0.00559 0.00061 0.01051
Cl8 0.00165 0.00208 0.01058
Cl9 -0.00387 -0.00307 -0.00590
Cl10 -0.00483 -0.00311 -0.00689
Cl11 0.01572 0.00931 0.02149
Cl12 0.00656 0.00157 0.00964
Br1 0.00593 0.00140 -0.01379
Br2 0.00208 -0.00494 -0.00114
Br3 -0.00705 0.00057 0.00173
Br4 -0.00360 0.00202 0.01273
Br5 0.00085 -0.00143 0.00451
Br6 0.00031 -0.00660 -0.00617
Br7 -0.00088 -0.00219 0.00233
Br8 -0.00396 -0.00277 -0.00782
Br9 0.00297 -0.00267 -0.00534
Br10 0.00183 -0.00027 0.00270
Br11 -0.00233 0.00925 0.00362
Br12 -0.00302 0.00251 -0.00576
Sr1 0.00708 0.01463 0.02570
Sr2 -0.00870 -0.00486 -0.02657
Sr3 0.00603 0.00606 0.01994
Sr4 0.01094 0.01302 0.01200
Sr5 -0.00842 -0.00869 -0.02629
Sr6 0.00425 0.00581 0.02462
Sr7 -0.00996 -0.01141 -0.02189
Sr8 0.01288 0.00874 0.01810
Ba1 -0.00376 -0.00648 -0.02941
Ba2 -0.01404 -0.01432 -0.01683
Ba3 0.00885 0.01356 0.01627
Ba4 -0.01234 -0.01837 -0.01039

strain zz -1%
b1 3×3×3 -0.07982122 144.08031090 144.00048968
b2 3×3×3 -0.03712269 144.04519651 144.00807382
b3 3×3×3 -0.03855519 144.03791227 143.99935708
stress -0.2445 -0.2808 -0.7306 -0.0306 0.0125 -0.0235
Cl1 0.00883 0.00358 0.00592
Cl2 0.00910 0.01041 0.01283
Cl3 -0.01050 -0.01149 -0.01777
Cl4 -0.01310 -0.00420 -0.01173
Cl5 0.00025 0.00146 0.01094
Cl6 0.01203 0.00204 0.01877
Cl7 -0.00832 -0.00100 -0.01500
Cl8 -0.00047 -0.00280 -0.01350
Cl9 0.00592 0.00498 0.00675
Cl10 0.00573 0.00191 0.01121
Cl11 -0.01654 -0.01138 -0.02651
Cl12 -0.00667 -0.00071 -0.01283
Br1 -0.00757 -0.00091 0.01576
Br2 -0.00289 0.00552 -0.00067
Br3 0.00770 0.00081 -0.00242
Br4 0.00517 -0.00238 -0.01294
Br5 -0.00078 0.00142 -0.00852
Br6 0.00003 0.00720 0.00685
Br7 0.00102 0.00097 0.00002
Br8 0.00400 0.00514 0.01126
Br9 -0.00403 -0.00031 0.00445
Br10 -0.00268 -0.00285 -0.00174
Br11 0.00262 -0.00892 -0.00352
Br12 0.00492 -0.00116 0.00938
Sr1 -0.00874 -0.01089 -0.03318
Sr2 0.00842 0.00844 0.03280
Sr3 -0.00726 -0.00860 -0.02583
Sr4 -0.00996 -0.01036 -0.01225
Sr5 0.00948 0.01213 0.03189
Sr6 -0.00516 -0.00961 -0.03031
Sr7 0.00951 0.01246 0.02015
Sr8 -0.01179 -0.00791 -0.01905
Ba1 0.00764 0.00757 0.03637
Ba2 0.01493 0.01079 0.01818
Ba3 -0.01047 -0.01253 -0.01454
Ba4 0.00961 0.01116 0.00880

strain yz +2%
b1 3×3×3 -0.07949985 144.08031090 144.00081105
b2 3×3×3 -0.03724764 144.04519651 144.00794887
b3 3×3×3 -0.03811832 144.03791227 143.99979395
stress 0.0145 -0.0665 0.0363 0.4273 0.0539 0.0130
Cl1 -0.02368 0.01789 -0.00764
Cl2 0.00115 0.02870 -0.02538
Cl3 0.00090 -0.03129 0.02837
Cl4 0.03965 -0.03957 0.00963
Cl5 -0.02361 0.02194 -0.00795
Cl6 -0.00394 0.01028 -0.00988
Cl7 0.00813 -0.02412 0.01005
Cl8 0.02794 -0.02822 0.01105
Cl9 -0.02389 0.01438 -0.01197
Cl10 -0.00041 0.02118 -0.01569
Cl11 -0.00166 -0.03551 0.02919
Cl12 0.02608 -0.02709 0.00598
Br1 0.01304 0.01040 -0.00556
Br2 0.01220 -0.00102 -0.01616
Br3 -0.01426 -0.00353 0.00512
Br4 -0.01192 -0.00555 0.01532
Br5 0.00542 -0.00035 -0.01075
Br6 0.00321 0.01091 -0.01745
Br7 0.00002 -0.00041 -0.00014
Br8 -0.00722 0.00685 0.00019
Br9 0.01023 0.00058 -0.01408
Br10 0.00469 0.01484 -0.00395
Br11 -0.01227 0.00045 0.02286
Br12 -0.01389 -0.00214 0.01197
Sr1 0.01950 -0.02343 0.01753
Sr2 -0.02708 0.02221 -0.00688
Sr3 0.02329 -0.02027 0.00675
Sr4 0.01721 -0.02824 0.01820
Sr5 -0.02605 0.03451 -0.01235
Sr6 0.01763 -0.01713 0.00992
Sr7 -0.02245 0.04337 -0.02221
Sr8 0.02214 -0.03218 0.01246
Ba1 -0.02181 0.02982 -0.00639
Ba2 -0.01217 0.03098 -0.01803
Ba3 0.00353 -0.02702 0.01993
Ba4 -0.00966 0.02776 -0.02203

strain yz -2%
b1 3×3×3 -0.07977621 144.08031090 144.00053469
b2 3×3×3 -0.03660324 144.04519651 144.00859327
b3 3×3×3 -0.03852773 144.03791227 143.99938454
stress -0.0372 0.0168 -0.0784 -0.4205 -0.0539 -0.0105
Cl1 0.02196 -0.01623 0.00633
Cl2 -0.00149 -0.02568 0.02378
Cl3 -0.00098 0.02867 -0.02726
Cl4 -0.03881 0.03864 -0.00743
Cl5 0.02298 -0.02426 0.00589
Cl6 0.00242 -0.00963 0.01018
Cl7 -0.00807 0.02357 -0.01033
Cl8 -0.02621 0.02892 -0.00854
Cl9 0.02403 -0.01346 0.00878
Cl10 -0.00100 -0.02135 0.01541
Cl11 0.00315 0.03252 -0.02761
Cl12 -0.02547 0.03018 -0.00485
Br1 -0.01333 -0.00970 0.00619
Br2 -0.01324 0.00307 0.01590
Br3 0.01508 0.00281 -0.00728
Br4 0.01213 0.00607 -0.01410
Br5 -0.00443 -0.00029 0.00783
Br6 -0.00222 -0.01017 0.01909
Br7 -0.00036 -0.00061 0.00061
Br8 0.00655 -0.00368 0.00229
Br9 -0.00997 -0.00464 0.01249
Br10 -0.00484 -0.01612 0.00543
Br11 0.01265 -0.00077 -0.02427
Br12 0.01511 0.00356 -0.00975
Sr1 -0.02036 0.03443 -0.01947
Sr2 0.02635 -0.02777 0.00734
Sr3 -0.02412 0.02622 -0.00794
Sr4 -0.01380 0.02613 -0.02073
Sr5 0.02680 -0.03911 0.01231
Sr6 -0.01772 0.02121 -0.01031
Sr7 0.01937 -0.03715 0.02209
Sr8 -0.01849 0.02883 -0.01581
Ba1 0.02463 -0.03881 0.00735
Ba2 0.00972 -0.02907 0.02349
Ba3 -0.00175 0.02247 -0.02208
Ba4 0.00375 -0.02880 0.02495

strain xz +2%
b1 3×3×3 -0.07936637 144.08031090 144.00094453
b2 3×3×3 -0.03667652 144.04519651 144.00851999
b3 3×3×3 -0.03820677 144.03791227 143.99970550
stress 0.0121 0.0150 -0.0415 0.0512 0.3888 0.0143
Cl1 -0.03377 -0.00922 -0.01211
Cl2 0.00569 0.00231 -0.01368
Cl3 -0.00885 -0.00067 0.01460
Cl4 0.03666 0.02681 0.02226
Cl5 -0.01141 -0.00917 0.00645
Cl6 0.02491 0.00069 -0.02042
Cl7 -0.00949 0.00712 0.01013
Cl8 0.01355 0.01356 -0.00312
Cl9 -0.02393 -0.01124 -0.00436
Cl10 0.00414 0.00163 -0.00789
Cl11 -0.01187 -0.00402 0.02856
Cl12 0.02140 0.01421 0.00808
Br1 -0.00469 0.00937 0.01196
Br2 -0.02556 0.01159 0.00794
Br3 0.01153 -0.01246 -0.02020
Br4 0.01097 -0.00753 -0.00409
Br5 -0.00646 0.00127 -0.00465
Br6 -0.01073 0.00387 0.00087
Br7 0.00889 -0.00228 -0.00094
Br8 0.00762 -0.00278 -0.00198
Br9 -0.00961 0.00378 0.00207
Br10 -0.01347 0.00142 0.00665
Br11 0.01897 -0.01323 -0.00768
Br12 0.01093 -0.00948 -0.00440
Sr1 0.01533 0.02401 0.00964
Sr2 -0.00855 -0.02354 -0.01193
Sr3 0.01600 0.02270 0.00895
Sr4 -0.00684 0.01205 0.02357
Sr5 -0.01196 -0.02613 -0.01407
Sr6 0.00759 0.01653 0.00568
Sr7 0.00154 -0.01524 -0.02484
Sr8 -0.00545 0.01533 0.02765
Ba1 -0.01046 -0.02523 -0.00748
Ba2 0.00872 -0.00968 -0.03077
Ba3 -0.02219 0.00139 0.02363
Ba4 0.01082 -0.00776 -0.02408

strain xz -2%
b1 3×3×3 -0.07991488 144.08031090 144.00039602
b2 3×3×3 -0.03720505 144.04519651 144.00799146
b3 3×3×3 -0.03847397 144.03791227 143.99943830
stress -0.0570 -0.0341 0.0070 -0.0565 -0.3911 -0.0166
Cl1 0.03197 0.01079 0.01705
Cl2 -0.00243 0.00082 0.01211
Cl3 0.00506 -0.00198 -0.01362
Cl4 -0.03679 -0.02681 -0.02798
Cl5 0.01035 0.00781 -0.00163
Cl6 -0.02200 0.00064 0.02033
Cl7 0.00521 -0.00833 -0.00933
Cl8 -0.01165 -0.01350 -0.00162
Cl9 0.02448 0.01201 0.00789
Cl10 -0.00228 -0.00164 0.00777
Cl11 0.00995 0.00156 -0.02742
Cl12 -0.01994 -0.01226 -0.01361
Br1 0.00276 -0.00799 -0.01130
Br2 0.02579 -0.01047 -0.00772
Br3 -0.01142 0.01383 0.01830
Br4 -0.00833 0.00619 0.00534
Br5 0.00583 -0.00027 0.00169
Br6 0.01167 -0.00331 0.00172
Br7 -0.00937 0.00074 0.00127
Br8 -0.00659 0.00382 0.00442
Br9 0.00766 -0.00595 -0.00360
Br10 0.01376 -0.00448 -0.00444
Br11 -0.01958 0.01335 0.00531
Br12 -0.00777 0.00977 0.00683
Sr1 -0.01009 -0.01697 -0.01493
Sr2 0.00214 0.02404 0.01492
Sr3 -0.01092 -0.02266 -0.01323
Sr4 0.00479 -0.01307 -0.02685
Sr5 0.00662 0.02645 0.01720
Sr6 -0.00150 -0.01701 -0.00846
Sr7 0.00151 0.01990 0.02568
Sr8 0.00268 -0.01846 -0.03144
Ba1 0.00521 0.02190 0.01071
Ba2 -0.00351 0.01133 0.03693
Ba3 0.01715 -0.00533 -0.02577
Ba4 -0.01041 0.00555 0.02746

strain xy +2%
b1 3×3×3 -0.07938666 144.08031090 144.00092424
b2 3×3×3 -0.03704009 144.04519651 144.00815642
b3 3×3×3 -0.03818221 144.03791227 143.99973007
stress -0.0415 -0.0709 0.0363 0.0130 0.0129 0.4238
Cl1 0.00796 0.01048 -0.01971
Cl2 -0.01685 0.02299 -0.00875
Cl3 0.01532 -0.02663 0.01021
Cl4 -0.00574 -0.00485 0.03502
Cl5 -0.00054 0.00644 -0.01596
Cl6 -0.01040 0.01161 -0.00837
Cl7 0.01770 -0.02272 0.01745
Cl8 -0.00203 -0.00801 0.02081
Cl9 0.01167 0.00879 -0.02089
Cl10 -0.01008 0.00837 -0.00785
Cl11 0.01334 -0.02744 0.00498
Cl12 -0.00054 -0.00704 0.02036
Br1 -0.00558 -0.01071 0.01317
Br2 -0.02304 0.00312 0.01345
Br3 0.01226 -0.00421 -0.01780
Br4 0.01040 0.01444 -0.01114
Br5 -0.02755 0.00124 -0.00045
Br6 -0.02133 -0.01642 0.00718
Br7 0.02723 0.00869 -0.00249
Br8 0.02822 0.01313 -0.00215
Br9 -0.02531 -0.00624 0.00781
Br10 -0.02302 -0.00290 0.00784
Br11 0.02269 0.00784 -0.01654
Br12 0.00819 0.00527 -0.00950
Sr1 0.00802 -0.01815 0.01868
Sr2 -0.01317 0.03367 -0.02430
Sr3 0.01328 -0.02796 0.02263
Sr4 0.00882 -0.00662 0.01340
Sr5 -0.01759 0.02558 -0.02732
Sr6 0.00137 -0.03087 0.01717
Sr7 -0.00802 0.01889 -0.02000
Sr8 0.01283 -0.01254 0.01944
Ba1 0.00105 0.01562 -0.02193
Ba2 -0.00955 0.01710 -0.01235
Ba3 0.01517 -0.01611 0.00421
Ba4 -0.01519 0.01614 -0.00631

strain xy -2%
b1 3×3×3 -0.07990143 144.08031090 144.00040947
b2 3×3×3 -0.03682529 144.04519651 144.00837122
b3 3×3×3 -0.03845882 144.03791227 143.99945345
stress -0.0057 0.0273 -0.0543 -0.0107 -0.0177 -0.4149
Cl1 -0.01017 -0.00757 0.02045
Cl2 0.01438 -0.02007 0.00672
Cl3 -0.01292 0.02398 -0.00857
Cl4 0.00754 0.00446 -0.03596
Cl5 -0.00103 -0.00639 0.01719
Cl6 0.00754 -0.01029 0.00791
Cl7 -0.01658 0.02201 -0.01597
Cl8 0.00457 0.00704 -0.02184
Cl9 -0.01160 -0.00663 0.02056
Cl10 0.00706 -0.00885 0.00699
Cl11 -0.00870 0.02432 -0.00325
Cl12 0.00261 0.00817 -0.02178
Br1 0.00751 0.01297 -0.01256
Br2 0.02175 -0.00322 -0.01260
Br3 -0.01126 0.00565 0.01543
Br4 -0.01237 -0.01628 0.01215
Br5 0.02959 -0.00001 -0.00293
Br6 0.02223 0.01556 -0.00480
Br7 -0.02773 -0.00959 0.00285
Br8 -0.03027 -0.01414 0.00469
Br9 0.02629 0.00565 -0.00949
Br10 0.02201 -0.00074 -0.00527
Br11 -0.02284 -0.00655 0.01394
Br12 -0.00925 -0.00498 0.01202
Sr1 -0.00591 0.01825 -0.02032
Sr2 0.00817 -0.02596 0.02418
Sr3 -0.01061 0.02112 -0.02325
Sr4 -0.01043 0.01071 -0.01374
Sr5 0.01454 -0.01794 0.02671
Sr6 0.00171 0.02388 -0.01686
Sr7 0.00993 -0.01992 0.01741
Sr8 -0.01379 0.01496 -0.01956
Ba1 -0.00166 -0.01015 0.02170
Ba2 0.01425 -0.02305 0.01434
Ba3 -0.02118 0.01882 -0.00291
Ba4 0.01661 -0.02524 0.00645
```

A change of one cycle is a polarisation of one electron's charge times that vector over the volume. For the strain zz the phases change by 0.00035, 0.00038, 0.00045 over 2%. Multiplying by the unstrained vectors, dividing by 1019.87 Å³ and by the strain, and taking 1 e/Å² as 16.022 C/m² gives 0.001, 0.001, 0.004 C/m² along x, y and z. Here and below a 3×6 matrix has the polarisation along x, y and z as rows and the strains xx, yy, zz, yz, xz and xy as columns. With the atoms held, and averaged over the symmetry, the piezoelectric tensor e in C/m² is:

```
 0.000  -0.001   0.001   0.001   0.001   0.002
 0.001   0.000   0.001  -0.003   0.002  -0.001
 0.001  -0.003   0.004   0.002   0.001   0.001
```

Real atoms don't stay put. The strain's forces on them, Λ, shift them by Φ⁻¹Λ, where Φ is the force constants, and the Born charges turn those shifts into a polarisation. The shifts, in Å for a strain of 1, are the following for one atom of each site, along x, y and z:

| Site | xx | yy | zz | yz | xz | xy |
| --- | --- | --- | --- | --- | --- | --- |
| Cl1 | 0.24 0.37 -0.42 | -0.13 0.05 0.44 | -0.26 0.15 0.28 | -0.06 -0.23 -0.09 | -0.55 0.19 -0.03 | 0.20 0.02 -0.20 |
| Cl2 | -0.40 -0.26 0.05 | -0.08 0.71 0.14 | -0.02 -0.20 0.20 | 0.20 0.24 -0.13 | -0.01 0.10 -0.08 | 0.07 -0.07 -0.02 |
| Cl3 | 0.32 0.10 0.03 | -0.22 -0.51 0.04 | 0.02 0.18 -0.26 | -0.06 -0.15 0.14 | -0.13 -0.11 -0.03 | -0.09 0.05 -0.11 |
| Cl4 | -0.44 0.03 0.36 | 0.05 -0.23 -0.27 | 0.28 -0.17 -0.05 | 0.20 -0.01 -0.11 | 0.20 0.04 0.21 | -0.29 0.00 0.29 |
| Cl5 | 0.29 0.21 -0.18 | -0.24 0.43 0.27 | 0.36 0.20 0.09 | -0.30 0.18 0.01 | -0.17 0.11 0.31 | -0.10 0.06 -0.09 |
| Cl6 | -0.12 -0.06 0.30 | 0.20 -0.14 -0.26 | 0.09 0.18 0.10 | -0.03 0.08 0.15 | 0.44 0.14 -0.25 | -0.11 -0.26 -0.02 |
| Cl7 | 0.42 0.01 -0.12 | -0.61 0.02 0.23 | -0.17 -0.60 -0.11 | -0.08 -0.05 0.04 | -0.23 -0.10 -0.03 | 0.22 -0.09 0.01 |
| Cl8 | -0.19 -0.21 0.07 | 0.34 0.00 -0.24 | -0.14 -0.29 -0.15 | 0.26 -0.09 0.13 | 0.11 -0.12 -0.21 | -0.03 -0.03 0.07 |
| Cl9 | 0.18 0.07 -0.21 | 0.02 0.00 0.02 | -0.11 0.11 0.20 | -0.08 -0.11 -0.15 | -0.16 0.10 0.01 | 0.37 0.18 0.01 |
| Cl10 | -0.24 0.05 0.03 | 0.23 0.05 0.01 | 0.03 0.44 0.02 | 0.15 -0.11 0.02 | 0.13 0.09 0.19 | -0.11 -0.12 0.13 |
| Cl11 | 0.42 0.08 -0.12 | -0.26 -0.59 -0.17 | 0.19 0.28 -0.04 | -0.38 -0.23 0.23 | -0.01 -0.25 0.35 | -0.12 0.06 -0.02 |
| Cl12 | -0.49 -0.29 0.22 | 0.43 -0.23 -0.69 | -0.05 -0.23 0.09 | 0.42 -0.07 -0.11 | 0.37 -0.01 -0.20 | 0.05 0.01 0.21 |
| Br1 | -0.32 0.02 -0.16 | -0.17 -0.21 0.34 | 0.25 0.14 -0.94 | 0.35 0.15 -0.12 | -0.09 0.40 0.34 | 0.00 -0.25 0.20 |
| Br2 | -0.57 -0.43 -0.44 | 0.02 -0.10 0.11 | -0.25 0.04 0.02 | 0.13 -0.06 -0.27 | -0.63 0.43 0.17 | -0.37 -0.08 0.06 |
| Br3 | 0.36 0.15 0.31 | 0.06 1.08 -0.92 | -0.16 -0.43 0.11 | -0.21 -0.04 0.23 | 0.16 -0.31 -0.66 | 0.12 -0.19 -0.18 |
| Br4 | 0.07 0.33 0.16 | 0.06 -0.10 -0.13 | -0.16 -0.10 0.90 | -0.26 -0.12 0.38 | 0.11 -0.21 -0.05 | 0.13 0.35 -0.14 |
| Br5 | 0.34 -0.57 -0.02 | 0.17 0.39 -0.23 | -0.05 0.01 0.39 | -0.07 0.08 -0.16 | 0.04 0.13 0.07 | -0.58 -0.04 -0.05 |
| Br6 | 0.23 -0.40 -0.14 | -0.61 0.47 0.33 | -0.01 -0.44 -0.19 | -0.09 0.28 -0.49 | -0.33 0.27 -0.09 | -0.47 -0.45 -0.05 |
| Br7 | -0.08 0.41 0.15 | 0.63 -0.27 -0.20 | 0.04 -0.15 -0.07 | 0.06 0.12 -0.05 | 0.27 -0.23 0.10 | 0.60 0.26 0.10 |
| Br8 | 0.21 0.46 0.09 | -0.37 0.38 0.20 | -0.26 -0.30 -0.64 | -0.10 0.16 -0.02 | 0.08 -0.25 -0.11 | 0.75 0.26 0.09 |
| Br9 | -0.05 -0.49 0.05 | 0.29 -0.09 0.03 | 0.16 0.19 -0.13 | 0.18 -0.08 -0.27 | -0.08 0.27 -0.01 | -0.63 -0.05 0.13 |
| Br10 | -0.33 -0.22 -0.40 | -0.13 -0.86 0.91 | 0.00 0.25 0.18 | 0.07 0.53 -0.26 | -0.19 0.11 0.19 | -0.30 -0.03 -0.02 |
| Br11 | -0.01 0.41 0.19 | 0.42 -0.20 -0.10 | 0.13 0.39 0.19 | 0.03 -0.08 0.55 | 0.53 -0.48 -0.07 | 0.52 0.28 -0.11 |
| Br12 | 0.23 0.02 0.16 | -0.05 -0.20 0.06 | -0.06 0.08 -0.25 | -0.43 -0.15 0.20 | 0.22 -0.40 -0.31 | 0.09 0.26 -0.24 |
| Sr1 | -0.42 0.14 0.10 | -0.25 0.44 -0.51 | 0.53 0.68 0.99 | 0.12 -0.83 0.60 | 0.35 0.59 0.20 | 0.07 -0.51 0.35 |
| Sr2 | 0.45 -0.21 0.03 | 0.65 -0.15 0.43 | -0.56 -0.25 -1.18 | -0.33 0.36 -0.19 | -0.29 -0.77 -0.18 | -0.23 0.57 -0.55 |
| Sr3 | -0.35 0.18 0.07 | -0.57 0.45 -0.42 | 0.63 0.27 0.88 | 0.35 -0.22 0.34 | 0.43 0.74 0.32 | 0.24 -0.44 0.54 |
| Sr4 | 0.58 0.12 -0.05 | -0.12 0.48 -0.51 | 0.32 0.42 0.78 | 0.33 -0.45 0.26 | -0.14 0.48 0.60 | 0.23 -0.35 0.14 |
| Sr5 | 0.34 -0.24 0.06 | 0.24 -0.72 0.62 | -0.70 -0.31 -1.09 | -0.19 0.45 -0.37 | -0.45 -0.73 -0.22 | -0.23 0.51 -0.53 |
| Sr6 | -0.38 -0.10 0.02 | -0.62 0.12 -0.26 | 0.33 0.30 1.05 | 0.21 -0.45 0.19 | 0.23 0.42 0.10 | 0.04 -0.60 0.35 |
| Sr7 | -0.43 -0.05 -0.07 | 0.30 -0.38 0.73 | 0.02 -0.81 -1.19 | -0.47 0.64 -0.29 | 0.09 -0.49 -0.61 | -0.30 0.28 -0.17 |
| Sr8 | 0.13 0.30 -0.08 | -0.09 0.22 -0.53 | 0.23 0.53 0.86 | 0.63 -0.68 0.08 | -0.20 0.56 0.60 | 0.44 -0.27 0.31 |
| Ba1 | 0.61 0.18 0.08 | 0.18 -0.15 0.25 | -0.26 -0.34 -0.89 | -0.26 0.50 -0.19 | -0.10 -0.33 -0.03 | -0.02 0.35 -0.27 |
| Ba2 | -0.31 -0.06 0.04 | 0.18 -0.22 0.31 | -0.34 -0.34 -0.37 | -0.26 0.41 -0.28 | 0.14 -0.30 -0.55 | -0.21 0.24 -0.17 |
| Ba3 | 0.19 0.03 -0.23 | -0.33 0.40 -0.27 | 0.21 0.31 0.55 | 0.15 -0.23 0.27 | -0.43 0.24 0.46 | 0.19 -0.27 0.05 |
| Ba4 | -0.48 -0.08 0.05 | 0.35 -0.33 0.25 | -0.26 -0.18 -0.33 | -0.19 0.25 -0.27 | 0.28 -0.31 -0.52 | -0.15 0.36 -0.07 |

They add this to e, in C/m²:

```
-0.005  -0.004   0.009   0.005  -0.005   0.004
 0.012   0.011   0.016  -0.013   0.004  -0.007
 0.002   0.005   0.004   0.011   0.010  -0.001
```

So the whole tensor is:

```
-0.005  -0.006   0.010   0.006  -0.004   0.006
 0.013   0.010   0.017  -0.016   0.006  -0.008
 0.002   0.002   0.008   0.012   0.011   0.000
```

Its largest entry has a size of 0.02 ± 0.01 C/m². None of the tests changes it in these digits. With the field's response in HSE06 instead it is 0.02 C/m², which the error bar leaves out.

The same shifts lower the elastic constants by ΛᵀΦ⁻¹Λ/V, from a mean of 69.5 GPa for C₁₁, C₂₂ and C₃₃ with the atoms held to 64.9. At zero field, in GPa, they are:

```
64.4  26.5  23.0   2.2   2.6  -1.4
26.5  66.6  29.7  -0.4   1.3  -1.0
23.0  29.7  63.7   1.8  -3.2   1.4
 2.2  -0.4   1.8  17.8   2.8  -0.6
 2.6   1.3  -3.2   2.8  16.3   0.8
-1.4  -1.0   1.4  -0.6   0.8  18.0
```

The response to a stress is d = e C⁻¹, in pC/N:

```
-0.10  -0.13   0.23   0.38  -0.27   0.34
 0.11  -0.06   0.33  -1.08   0.61  -0.55
-0.05  -0.04   0.18   0.58   0.65  -0.04
```

Over all directions, the largest longitudinal coefficient, the charge on two faces for a force across them, is 0.8 ± 0.1 pC/N, along (-0.43, 0.75, -0.50). Worked out again, it changes by 0.02 with the Born charges raised by the program's estimate of their error. With the field's response in HSE06 instead it is 0.8 pC/N, which the error bar leaves out. The strained cells' mesh, cutoff and step weren't tested, and aren't in these error bars. In Kelvin's form, which doubles the shear constants, the lowest eigenvalue of the elastic constants is 24.8 GPa.

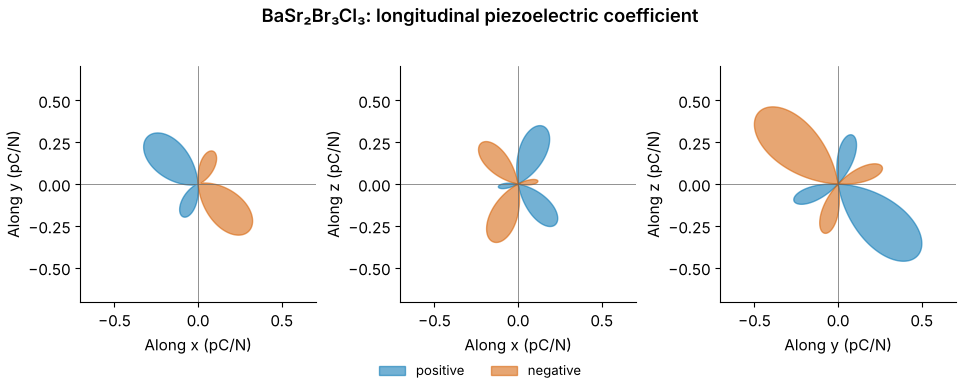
The longitudinal piezoelectric coefficient of ordering F1-22 (P1) in the three Cartesian planes. The distance from the centre is its size along that direction, and the colour its sign. A plane that looks empty has almost none.

## Polarisation

The point group 1 is polar. A polarisation has a meaning only against a non-polar reference, and the nearest centrosymmetric arrangement that was found in this cell needs an atom to move by 2.42 Å, so none is given.

## Second harmonics

Third-order perturbation theory in r²SCAN gives the electrons' static second-order susceptibility, half of which is the second-harmonic tensor. In pm/V, with the harmonic's polarisation as rows and the pump's pairs xx, yy, zz, yz, xz and xy as columns, it returned the susceptibility:

```
-0.0182   0.0024   0.0055  -0.0092  -0.0265  -0.0566
-0.0566  -0.0389  -0.0421   0.0481  -0.0092   0.0024
-0.0265   0.0481  -0.0700  -0.0421   0.0055  -0.0092
```

Halved and averaged over the symmetry, that is:

```
-0.009   0.001   0.003  -0.005  -0.013  -0.028
-0.028  -0.019  -0.021   0.024  -0.005   0.001
-0.013   0.024  -0.035  -0.021   0.003  -0.005
```

The largest static second-harmonic coefficient is d₃₃ = -0.0350 ± 0.0017 pm/V, and the root mean square for a powder is 0.0355. That error bar is the program's own bound. These are the limits at long wavelength. The indices' dispersion, which decides whether the phases can be matched, isn't included.

These values belong to single orderings and aren't averaged. A disordered crystal that holds each ordering and its inverse equally has no net piezoelectricity, polarisation or second harmonic.

The error bars are numerical, and rounded up. They leave out the functional's own error, which is usually the larger, and all effects of temperature.

```
Our DFT code, r²SCAN+rVV10, the stress and forces of a strained cell: 36 atoms (P1 at rest), 3×3×3 k-points, 500 eV, 11 s (median of 12 runs) on one NVIDIA GB200 GPU
```

## Limits

All values are at 0 K, for a single domain.
